# Isotope shifts of the vibrations: Se4Si3Cl4, polymorph S1

The nominal charges in Se4Si3Cl4 are Se +4, Si -4 and Cl -1.

The modes are from r²SCAN+rVV10, in our DFT code.

Changing an isotope changes the masses and leaves the force constants alone, so the shifts show which atoms each line belongs to. The dynamical matrix was built again from the force constants that were calculated for the vibrations at Γ, with each of the elements below in turn given another mass, and modes were paired by the overlap of their eigenvectors. A star marks a pair whose squared overlap is under 0.7, where the new mass mixes neighbouring modes and the shift means little. The masses are physical constants.

| Element | Usual mass (amu) | Substituted mass (amu) |
| --- | --- | --- |
| Si | 28.085 | 29.974 |
| Cl | 35.450 | 36.966 |
| Se | 78.971 | 81.917 |

| cm⁻¹ | Symmetry | Si's share (%), and shift with ³⁰Si (cm⁻¹) | Cl's share (%), and shift with ³⁷Cl (cm⁻¹) | Se's share (%), and shift with ⁸²Se (cm⁻¹) |
| --- | --- | --- | --- | --- |
| 19.5 | Au | 16, -0.10 | 58, -0.23 | 27, -0.09 |
| 29.3 | Au | 16, -0.16 | 58, -0.35 | 26, -0.14 |
| 45.7 | Ag | 12, -0.19 | 86, -0.82 | 3, -0.05 |
| 46.4 | Ag | 10, -0.15 | 42, -0.46 | 48, -0.42 |
| 49.3 | Ag | 7, -0.12 | 71, -0.70 | 22, -0.18 |
| 50.9 | Ag | 2, -0.04 | 87, -0.90 | 11, -0.09 |
| 52.2 | Au | 12, -0.21 | 68, -0.75 | 20, -0.19 |
| 55.5 | Ag | 11, -0.20 | 71, -0.83 | 18, -0.21 |
| 56.3 | Au | 4, -0.07 | 89, -1.03 | 7, -0.07 |
| 58.2 | Ag | 5, -0.09 | 24, -0.30 | 72, -0.74 |
| 58.8 | Au | 1, -0.03 | 95, -1.16 | 4, -0.04 |
| 62.1 | Au | 0, -0.01 | 96, -1.24 | 3, -0.04 |
| 62.7 | Ag | 13, -0.27 | 72, -0.92 | 15, -0.15 |
| 64.9 | Ag | 3, -0.07 | 89, -1.19 | 8, -0.08 |
| 71.8 | Ag | 3, -0.07 | 3, -0.04 | 94, -1.22 |
| 72.1 | Au | 3, -0.08 | 1, -0.02 | 96, -1.25 |
| 74.8 | Au | 6, -0.16 | 3, -0.04 | 91, -1.24 |
| 80.4 | Au | 18, -0.47 | 4, -0.06 | 79, -1.15 |
| 90.0 | Ag | 9, -0.28 | 1, -0.01 | 90, -1.47 |
| 95.6 | Ag | 16, -0.52 | 1, -0.01 | 83, -1.45 |
| 101.1 | Au | 4, -0.13 | 0, 0.00 | 96, -1.76 |
| 109.0 | Au | 11, -0.41 | 0, 0.00 | 89, -1.76 |
| 109.1 | Ag | 7, -0.24 | 0, -0.01 | 93, -1.84 |
| 125.5 | Ag | 12, -0.52 | 0, -0.01 | 87, -1.99 |
| 134.3 | Au | 11, -0.51 | 0, 0.00 | 89, -2.17 |
| 146.2 | Ag | 13, -0.66 | 6, -0.30 | 81, -2.20 |
| 147.6 | Ag | 0, -0.01 | 99, -3.05 | 1, -0.01 |
| 151.7 | Ag | 1, -0.04 | 95, -2.82 | 4, -0.09 |
| 152.8 | Au | 0, 0.00 | 99, -3.14 | 1, -0.03 |
| 156.6 | Au | 0, -0.01 | 99, -3.23 | 1, -0.02 |
| 157.6 | Ag | 13, -0.67 | 0, 0.00 | 87, -2.50 |
| 170.3 | Au | 10, -0.60 | 1, -0.04 | 88, -2.73 |
| 182.9 | Ag | 11, -0.69 | 0, -0.01 | 89, -2.95 |
| 204.0 | Au | 0, -0.03 | 1, -0.05 | 99, -3.67 |
| 213.1 | Au | 18, -1.26 | 82, -3.61 | 1, -0.02 |
| 216.8 | Ag | 17, -1.21 | 83, -3.75 | 0, 0.00 |
| 217.4 | Au | 16, -1.18 | 74, -3.59 | 11, 0.36 |
| 219.0 | Au | 14, -1.13 | 71, -3.71 | 15, 0.06 |
| 219.4 | Au | 5, -0.23 | 21, -0.21 | 74, -4.37* |
| 219.6 | Ag | 16, -1.17 | 84, -3.83 | 0, 0.00 |
| 220.6 | Ag | 16, -1.20 | 83, -3.83 | 0, -0.01 |
| 237.6 | Ag | 1, -0.11 | 0, -0.01 | 99, -4.25 |
| 240.7 | Ag | 1, -0.06 | 0, 0.00 | 99, -4.33 |
| 348.4 | Ag | 78, -8.65 | 0, 0.00 | 22, -1.39 |
| 360.3 | Ag | 84, -9.61 | 0, 0.00 | 16, -1.05 |
| 371.1 | Au | 76, -9.03 | 0, 0.00 | 24, -1.58 |
| 374.7 | Ag | 80, -9.53 | 0, 0.00 | 20, -1.35 |
| 384.1 | Au | 82, -10.05 | 0, 0.00 | 18, -1.24 |
| 413.6 | Au | 0, -0.02 | 100, -8.56 | 0, 0.00 |
| 414.1 | Ag | 0, 0.00 | 100, -8.58 | 0, 0.00 |
| 432.5 | Au | 86, -11.83 | 0, -0.01 | 14, -1.09 |
| 439.2 | Ag | 88, -12.26 | 0, 0.00 | 12, -0.98 |
| 441.0 | Au | 83, -11.69 | 0, -0.01 | 17, -1.34 |
| 467.3 | Au | 79, -11.84 | 0, 0.00 | 21, -1.73 |
| 468.0 | Ag | 86, -12.83 | 0, 0.00 | 14, -1.18 |
| 485.4 | Ag | 88, -13.61 | 0, -0.01 | 12, -1.05 |
| 492.4 | Au | 81, -12.76 | 0, -0.03 | 19, -1.64 |
| 589.8 | Au | 65, -12.26 | 35, -4.19 | 0, 0.00 |
| 590.5 | Ag | 66, -12.34 | 34, -4.15 | 0, 0.00 |
| 591.5 | Ag | 66, -12.32 | 34, -4.18 | 0, 0.00 |
| 595.4 | Au | 66, -12.46 | 34, -4.17 | 0, 0.00 |
| 603.0 | Ag | 67, -12.76 | 33, -4.14 | 0, 0.00 |
| 614.6 | Au | 67, -13.12 | 33, -4.13 | 0, -0.01 |

For a small change of mass, or a mode that the element dominates, and unless the mode mixes with a near one of its own symmetry, a shift is close to ω[√(1 − s(1 − m/m′)) − 1], where m and m′ are the two masses and s is the element's share of the kinetic energy. That is exact for a diatomic molecule, and for any mode to first order in the change of mass. For the mode at 485 cm⁻¹ (Ag) with ³⁰Si that is 485.4 × [√(1 − 0.878 × 0.0630) − 1] = -13.62 cm⁻¹, against -13.61 from the whole matrix. The shifts are harmonic, and leave out the change of volume and the disorder of a mixture of isotopes.

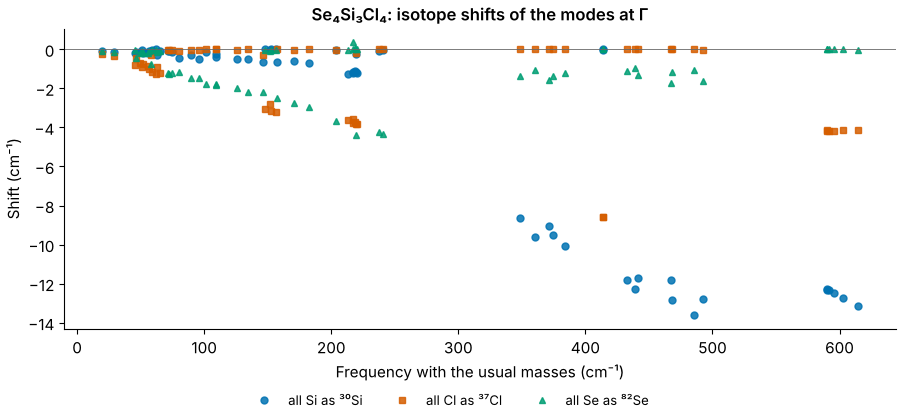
How far each real mode at Γ of polymorph S1 of Se4Si3Cl4 moves when all atoms of one element are given another isotope's mass.
